# Polymorphs under pressure: KRbTlP3O9, polymorph F1

DFT here is VASP in r²SCAN+rVV10.

The nominal charges in KRbTlP3O9 are K +1, Rb +1, Tl +1, P +5 and O -2.

## The polymorphs of KRbTlP3O9 under pressure

Pressure favours the denser polymorph, since its free energy rises at a rate equal to its volume. All are counted from F1, which has the lowest free energy at 300 K among those calculated in DFT, though it need not have the lowest static energy. To first order, one that lies ΔF above it and differs in volume by ΔV overtakes it at P = −ΔF/ΔV, where one GPa times one Å³ is 6.2415 meV. The static energy ΔE gives a second estimate, without vibrations or the orderings' entropy.

No new runs are needed for this. A static energy is that of the polymorph's lowest state, as it was relaxed for the ranking in r²SCAN+rVV10, with no spin–orbit coupling, and a volume is the mean over its states by their shares at 300 K. The free energies are those of the polymorphs' ranking, which adds the learned potential's harmonic vibrations and the orderings' entropy to DFT's energies. A relaxation settles a volume only roughly, so a ΔV within a chosen 0.5%, here 0.077 Å³/atom, is taken to leave the crossing unresolved.

| polymorph | volume (Å³/atom) | ΔV (Å³/atom) | ΔF at 300 K (meV/atom) | static ΔE (meV/atom) | crossing at 300 K (GPa) | static crossing (GPa) |
| --- | --- | --- | --- | --- | --- | --- |
| F1 | 15.495 | 0.000 | 0.00 | 0.00 | — | — |
| F2 | 15.477 | -0.018 | +1.28 | +1.43 | unresolved | unresolved |
| F3 | 16.746 | +1.251 | +10.70 | +11.40 | none | none |
| S1491 | 16.173 | +0.678 | +14.40 | +10.96 | none | none |
| S1390 | 16.558 | +1.063 | +14.65 | +12.46 | none | none |
| S1487 | 16.239 | +0.744 | +14.96 | +12.94 | none | none |
| S1490 | 16.617 | +1.122 | +15.65 | +13.69 | none | none |
| S1493 | 16.675 | +1.180 | +16.06 | +14.24 | none | none |
| S1494 | 16.691 | +1.196 | +16.21 | +14.29 | none | none |
| S1746 | 16.311 | +0.816 | +19.64 | +16.37 | none | none |
| S1829 | 17.588 | +2.093 | +32.79 | +31.13 | none | none |
| S1898 | 17.758 | +2.263 | +34.45 | +32.90 | none | none |

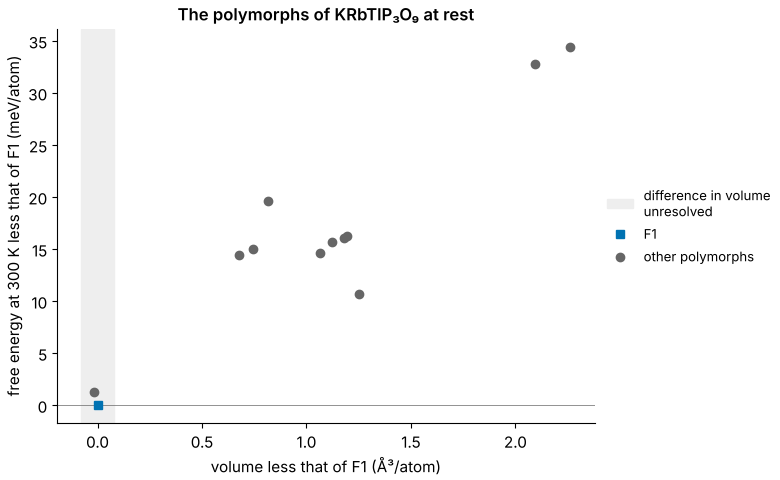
Each polymorph's free energy at 300 K against its static volume, both counted from those of F1. Pressure favours the points to the left.

First order neglects that two polymorphs may compress differently, so it holds only at a pressure that is small beside the bulk modulus. That of F1's main ordering is 33.2 GPa, and the order is followed to a fifth of it, 6.6 GPa. No polymorph that is more than 0.5% denser overtakes F1 at 300 K up to 6.6 GPa. Allowing for a volume that is up to 0.077 Å³/atom smaller than calculated, F2 might overtake F1 below 6.6 GPa.

### How far to trust it

The thermal terms are the learned potential's and harmonic, which is poor for a polymorph with soft modes, and nothing here measures their error. The volumes are static ones at rest, so thermal expansion is left out. Only polymorphs that were calculated in DFT are compared, so a denser one that is high at rest would be missed, and so would decomposition into other compounds.
